# Charges and bonding: Cs5NaSb2O8, polymorph F1

The nominal charges in Cs5NaSb2O8 are Cs +1, Na +1, Sb +5 and O -2.

Values are for ordering F1-1 (P-1) alone. It stands for 100% of this polymorph's weight at 300 K, which includes any orderings that have no DFT of their own.

Bader's analysis divides space at the surfaces across which the electron density has no gradient, so that each nucleus has a basin. The basins were found in the density of all electrons, rebuilt from the projector-augmented waves, with the weights of Yu and Trinkle in critic2. The smooth valence density was then added up in them, since a grid can't resolve the cusps at the nuclei.

The cell has 32 atoms, and these vectors in Å, which fix the axes x, y and z and all fractional coordinates: a₁ = (8.7519, -0.0006, -0.0005); a₂ = (-0.0111, 8.7690, 0.0073); a₃ = (-0.0202, -0.1954, 9.3180). The density is that of r²SCAN+rVV10 in VASP at 600 eV, on a 3×3×3 mesh of k-points, and is tabulated on a grid of 150×150×160 points.

```
       N       E                     dE             d eps       ncg     rms          rms(c)
DAV:   1    -0.519987214189E+03   -0.51999E+03   -0.12219E+01  7815   0.309E+01    0.810E+00
DAV:   2    -0.519289880577E+03    0.69733E+00   -0.32493E+00  8640   0.260E+01    0.372E+00
DAV:   3    -0.519295876284E+03   -0.59957E-02   -0.49563E-01  8835   0.304E+00    0.234E+00
DAV:   4    -0.519291102827E+03    0.47735E-02   -0.44676E-02  8985   0.214E+00    0.157E+00
DAV:   5    -0.519289874547E+03    0.12283E-02   -0.85719E-03  7800   0.611E-01    0.218E-01
DAV:   6    -0.519290066718E+03   -0.19217E-03   -0.16709E-03  8685   0.230E-01    0.770E-02
DAV:   7    -0.519290107549E+03   -0.40831E-04   -0.13679E-04  7110   0.811E-02    0.294E-02
DAV:   8    -0.519290106464E+03    0.10846E-05   -0.15038E-05  4260   0.507E-02
   1 F= -.51929011E+03 E0= -.51929011E+03  d E =-.162034E-15
```

This is critic2's table, with the atoms in order of atomic number. Volumes are in bohr³, each of 0.14818 Å³. The last column has the valence electrons in each basin, and the columns cp, ncp and mult, which label the sites, aren't used. Nor are Pop and Lap, the sums of the whole density and its Laplacian, which the cusps spoil.

```
* Integrated atomic properties
# Integrable properties 1 to 4
# Id   cp   ncp   Name  Z   mult     Volume            Pop             Lap          electrons
  1    1    1      O    8   --   1.23967792E+02  9.29977439E+00 -1.19138031E-01  7.30362507E+00
  2    2    1      O    8   --   1.23967792E+02  9.29977439E+00 -1.19138029E-01  7.30362507E+00
  3    3    2      O    8   --   1.24165405E+02  9.28080906E+00  1.68066391E-01  7.30354437E+00
  4    4    2      O    8   --   1.24165405E+02  9.28080906E+00  1.68066389E-01  7.30354437E+00
  5    5    3      O    8   --   1.29042805E+02  9.31959620E+00  7.03848584E-02  7.31741131E+00
  6    6    4      O    8   --   1.31291414E+02  9.31505854E+00  1.98185910E-01  7.31551589E+00
  7    7    5      O    8   --   1.28516030E+02  9.30624524E+00 -5.42644722E-02  7.31790445E+00
  8    8    6      O    8   --   1.31509349E+02  9.29624452E+00  3.37401747E-01  7.31512556E+00
  9    9    3      O    8   --   1.29042805E+02  9.31959620E+00  7.03848584E-02  7.31741131E+00
  10   10   4      O    8   --   1.31291414E+02  9.31505854E+00  1.98185910E-01  7.31551589E+00
  11   11   5      O    8   --   1.28516030E+02  9.30624524E+00 -5.42644722E-02  7.31790445E+00
  12   12   6      O    8   --   1.31509349E+02  9.29624452E+00  3.37401747E-01  7.31512556E+00
  13   13   7      O    8   --   1.23843137E+02  9.29660718E+00 -2.39018495E-02  7.30388389E+00
  14   14   7      O    8   --   1.23843137E+02  9.29660718E+00 -2.39018496E-02  7.30388389E+00
  15   15   8      O    8   --   1.24031356E+02  9.27720997E+00  4.09571511E-01  7.30405187E+00
  16   16   8      O    8   --   1.24031356E+02  9.27720997E+00  4.09571511E-01  7.30405187E+00
  17   17   9      Na   11  --   5.78911905E+01  1.01866217E+01  3.85451705E-03  6.13181662E+00
  18   18   9      Na   11  --   5.78911905E+01  1.01866217E+01  3.85451704E-03  6.13181662E+00
  19   19   10     Sb   51  --   8.90640462E+01  4.66759335E+01 -9.26285393E-01  1.23194617E+01
  20   20   10     Sb   51  --   8.90640462E+01  4.66759335E+01 -9.26285393E-01  1.23194617E+01
  21   21   11     Sb   51  --   8.89859660E+01  4.66536739E+01 -6.62270850E-01  1.23197038E+01
  22   22   11     Sb   51  --   8.89859660E+01  4.66536739E+01 -6.62270850E-01  1.23197038E+01
  23   23   12     Cs   55  --   2.32700123E+02  5.30575942E+01  4.72922965E-01  8.13985850E+00
  24   24   12     Cs   55  --   2.32700123E+02  5.30575942E+01  4.72922965E-01  8.13985850E+00
  25   25   13     Cs   55  --   2.32224254E+02  5.25193644E+01  3.18287673E-01  8.14013352E+00
  26   26   13     Cs   55  --   2.32224254E+02  5.25193644E+01  3.18287673E-01  8.14013352E+00
  27   27   14     Cs   55  --   2.48712818E+02  6.85795688E+01  2.37125103E-01  8.14692837E+00
  28   28   15     Cs   55  --   2.23851149E+02  5.27543796E+01 -1.97814090E+00  8.16040980E+00
  29   29   16     Cs   55  --   2.23177657E+02  5.28121033E+01  1.54820084E+00  8.16062573E+00
  30   30   16     Cs   55  --   2.23177657E+02  5.28121033E+01  1.54820084E+00  8.16062573E+00
  31   31   14     Cs   55  --   2.48712818E+02  6.85795688E+01  2.37125067E-01  8.14692837E+00
  32   32   15     Cs   55  --   2.23851149E+02  5.27543796E+01 -1.97814090E+00  8.16040980E+00
------------------------------------------------------------------------------------------------
  Sum                            4.82594898E+03  9.15261569E+02 -1.18913546E-10  2.60000001E+02
```

critic2 took 9.5 s, reading the grids included, with 16 threads (AMD EPYC).

The basins hold 260.000 of the cell's 260 valence electrons, and fill 715.13 of its 715.13 Å³. An atom's charge is the valence count that the calculation gives it, less the electrons N in its basin. Its radius is that of a sphere of the basin's volume.

| Site | Atoms | Fractional position | Valence | N | Charge (e) | Volume (Å³) | Radius (Å) |
| --- | --- | --- | --- | --- | --- | --- | --- |
| Cs1 | 2 | 0.700 0.202 0.989 | 9 | 8.140 | +0.860 | 34.48 | 2.02 |
| Cs2 | 2 | 0.701 0.798 0.508 | 9 | 8.140 | +0.860 | 34.41 | 2.02 |
| Cs3 | 2 | 0.007 0.501 0.750 | 9 | 8.147 | +0.853 | 36.86 | 2.06 |
| Cs4 | 2 | 0.997 0.001 0.250 | 9 | 8.160 | +0.840 | 33.17 | 1.99 |
| Cs5 | 2 | 0.510 0.500 0.250 | 9 | 8.161 | +0.839 | 33.07 | 1.99 |
| Na | 2 | 0.486 0.998 0.749 | 7 | 6.132 | +0.868 | 8.58 | 1.27 |
| Sb1 | 2 | 0.758 0.257 0.499 | 15 | 12.319 | +2.681 | 13.20 | 1.47 |
| Sb2 | 2 | 0.758 0.743 0.001 | 15 | 12.320 | +2.680 | 13.19 | 1.47 |
| O1 | 2 | 0.275 0.470 0.013 | 6 | 7.304 | -1.304 | 18.37 | 1.64 |
| O2 | 2 | 0.275 0.531 0.485 | 6 | 7.303 | -1.303 | 18.40 | 1.64 |
| O3 | 2 | 0.320 0.182 0.823 | 6 | 7.317 | -1.317 | 19.12 | 1.66 |
| O4 | 2 | 0.660 0.843 0.848 | 6 | 7.316 | -1.316 | 19.46 | 1.67 |
| O5 | 2 | 0.316 0.815 0.680 | 6 | 7.318 | -1.318 | 19.04 | 1.66 |
| O6 | 2 | 0.657 0.155 0.648 | 6 | 7.315 | -1.315 | 19.49 | 1.67 |
| O7 | 2 | 0.971 0.775 0.994 | 6 | 7.304 | -1.304 | 18.35 | 1.64 |
| O8 | 2 | 0.970 0.225 0.509 | 6 | 7.304 | -1.304 | 18.38 | 1.64 |

For an error bar the charges were found again in r²SCAN with lighter settings: 500 eV, a 1×1×1 mesh, a grid of 128×128×128 points and no rVV10.

```
* Integrated atomic properties
# Integrable properties 1 to 4
# Id   cp   ncp   Name  Z   mult     Volume            Pop             Lap          electrons
  1    1    1      O    8   --   1.24008588E+02  9.30722558E+00  7.04987771E+00  7.30692334E+00
  2    2    1      O    8   --   1.24008588E+02  9.30722558E+00  7.04987771E+00  7.30692334E+00
  3    3    2      O    8   --   1.24203463E+02  9.42414019E+00  9.71888825E+00  7.30699675E+00
  4    4    2      O    8   --   1.24203463E+02  9.42414019E+00  9.71888825E+00  7.30699675E+00
  5    5    3      O    8   --   1.28963610E+02  9.33592371E+00 -2.05977532E+00  7.32289499E+00
  6    6    4      O    8   --   1.31329111E+02  9.28327314E+00  1.26006662E+00  7.32324647E+00
  7    7    5      O    8   --   1.28482142E+02  9.30578894E+00  4.04118311E-01  7.32350974E+00
  8    8    6      O    8   --   1.31569393E+02  9.44426960E+00 -7.43821043E-01  7.32319929E+00
  9    9    3      O    8   --   1.28963610E+02  9.33592371E+00 -2.05977532E+00  7.32289499E+00
  10   10   4      O    8   --   1.31329111E+02  9.28327314E+00  1.26006662E+00  7.32324647E+00
  11   11   5      O    8   --   1.28482142E+02  9.30578894E+00  4.04118311E-01  7.32350974E+00
  12   12   6      O    8   --   1.31569393E+02  9.44426960E+00 -7.43821045E-01  7.32319929E+00
  13   13   7      O    8   --   1.23884174E+02  9.30550547E+00  6.80667816E+00  7.30698840E+00
  14   14   7      O    8   --   1.23884174E+02  9.30550547E+00  6.80667816E+00  7.30698840E+00
  15   15   8      O    8   --   1.24052352E+02  9.34973391E+00  9.00981405E+00  7.30681289E+00
  16   16   8      O    8   --   1.24052352E+02  9.34973391E+00  9.00981405E+00  7.30681289E+00
  17   17   9      Na   11  --   5.83104665E+01  1.03050824E+01  5.24291219E-03  6.13102723E+00
  18   18   9      Na   11  --   5.83104665E+01  1.03050824E+01  5.24291219E-03  6.13102723E+00
  19   19   10     Sb   51  --   8.91195527E+01  8.78388609E+01 -1.82144105E+01  1.23168476E+01
  20   20   10     Sb   51  --   8.91195527E+01  8.78388609E+01 -1.82144105E+01  1.23168476E+01
  21   21   11     Sb   51  --   8.90390398E+01  7.94135087E+01 -1.29933175E+01  1.23171189E+01
  22   22   11     Sb   51  --   8.90390398E+01  7.94135087E+01 -1.29933175E+01  1.23171189E+01
  23   23   12     Cs   55  --   2.32108038E+02  5.18615131E+01 -3.01977681E-02  8.12605463E+00
  24   24   12     Cs   55  --   2.32108038E+02  5.18615131E+01 -3.01977664E-02  8.12605463E+00
  25   25   13     Cs   55  --   2.31615650E+02  5.43327747E+01  5.27880154E-01  8.12642712E+00
  26   26   13     Cs   55  --   2.31615650E+02  5.43327747E+01  5.27880153E-01  8.12642712E+00
  27   27   14     Cs   55  --   2.49033547E+02  8.25975017E+01 -7.01220018E-01  8.14434036E+00
  28   28   15     Cs   55  --   2.23938893E+02  5.35016641E+01 -8.39958252E-01  8.15853553E+00
  29   29   16     Cs   55  --   2.23316472E+02  5.58460485E+01  8.00134282E-01  8.15907901E+00
  30   30   16     Cs   55  --   2.23316472E+02  5.58460485E+01  8.00134279E-01  8.15907901E+00
  31   31   14     Cs   55  --   2.49033547E+02  8.25975017E+01 -7.01220000E-01  8.14434036E+00
  32   32   15     Cs   55  --   2.23938893E+02  5.35016641E+01 -8.39958252E-01  8.15853553E+00
------------------------------------------------------------------------------------------------
  Sum                            4.82594898E+03  1.10090563E+03 -4.34386638E-10  2.60000004E+02
```

critic2 took 4.6 s, reading the grids included, with 16 threads (Intel(R) Xeon(R) Processor).

Then they were found with those settings in the hybrid HSE06.

```
       N       E                     dE             d eps       ncg     rms          rms(c)
DAV:   1    -0.211702281705E+03   -0.21170E+03   -0.43977E+00   420   0.126E+01    0.367E+01
DAV:   2    -0.211765901399E+03   -0.63620E-01   -0.43135E-01   540   0.280E+00    0.314E+01
DAV:   3    -0.211766631904E+03   -0.73050E-03   -0.20943E-02   660   0.572E-01    0.253E+01
DAV:   4    -0.211765629224E+03    0.10027E-02   -0.24899E-03   540   0.277E-01    0.195E+01
DAV:   5    -0.211765145380E+03    0.48384E-03   -0.56416E-04   360   0.119E-01    0.149E+01
DAV:   6    -0.211764972805E+03    0.17258E-03   -0.41693E-04   360   0.123E-01    0.114E+01
DAV:   7    -0.211764947737E+03    0.25068E-04   -0.28131E-04   360   0.137E-01    0.869E+00
DAV:   8    -0.211764980172E+03   -0.32435E-04   -0.24587E-04   360   0.115E-01    0.665E+00
DAV:   9    -0.211765027604E+03   -0.47432E-04   -0.17349E-04   360   0.140E-01    0.509E+00
DAV:  10    -0.211765076866E+03   -0.49263E-04   -0.15279E-04   360   0.988E-02    0.390E+00
DAV:  11    -0.211765117580E+03   -0.40714E-04   -0.10682E-04   360   0.131E-01    0.298E+00
DAV:  12    -0.211765151355E+03   -0.33775E-04   -0.98981E-05   360   0.818E-02    0.228E+00
DAV:  13    -0.211765177723E+03   -0.26368E-04   -0.75590E-05   360   0.113E-01    0.174E+00
DAV:  14    -0.211765198214E+03   -0.20491E-04   -0.67001E-05   360   0.664E-02
   1 F= -.21176520E+03 E0= -.21176520E+03  d E =-.164541E-11
```

```
* Integrated atomic properties
# Integrable properties 1 to 4
# Id   cp   ncp   Name  Z   mult     Volume            Pop             Lap          electrons
  1    1    1      O    8   --   1.24537398E+02  9.31975391E+00  6.90099649E+00  7.31912841E+00
  2    2    1      O    8   --   1.24537301E+02  9.31975920E+00  6.90079630E+00  7.31912677E+00
  3    3    2      O    8   --   1.24727340E+02  9.43640229E+00  9.56092460E+00  7.31903668E+00
  4    4    2      O    8   --   1.24727419E+02  9.43639866E+00  9.56171603E+00  7.31903579E+00
  5    5    3      O    8   --   1.29290764E+02  9.34568314E+00 -1.87979277E+00  7.33259254E+00
  6    6    4      O    8   --   1.31705382E+02  9.29300938E+00  1.66678702E+00  7.33287290E+00
  7    7    5      O    8   --   1.28803417E+02  9.31565480E+00  6.15328785E-01  7.33327169E+00
  8    8    6      O    8   --   1.31947337E+02  9.45397469E+00 -1.10581826E-01  7.33277815E+00
  9    9    3      O    8   --   1.29290917E+02  9.34568717E+00 -1.87975381E+00  7.33259197E+00
  10   10   4      O    8   --   1.31705449E+02  9.29300355E+00  1.66680879E+00  7.33287037E+00
  11   11   5      O    8   --   1.28803444E+02  9.31564912E+00  6.15345167E-01  7.33327326E+00
  12   12   6      O    8   --   1.31947100E+02  9.45397491E+00 -1.10830577E-01  7.33277602E+00
  13   13   7      O    8   --   1.24407047E+02  9.31801934E+00  6.64590643E+00  7.31913568E+00
  14   14   7      O    8   --   1.24407042E+02  9.31801028E+00  6.64609244E+00  7.31913327E+00
  15   15   8      O    8   --   1.24570999E+02  9.36205070E+00  8.86684801E+00  7.31883343E+00
  16   16   8      O    8   --   1.24570930E+02  9.36205150E+00  8.86709966E+00  7.31883216E+00
  17   17   9      Na   11  --   5.85274109E+01  1.03064399E+01  4.89223428E-03  6.13248224E+00
  18   18   9      Na   11  --   5.85274103E+01  1.03064391E+01  4.89258832E-03  6.13248154E+00
  19   19   10     Sb   51  --   8.79096734E+01  8.78128864E+01 -1.78682799E+01  1.22916835E+01
  20   20   10     Sb   51  --   8.79101213E+01  8.78128722E+01 -1.78677297E+01  1.22916861E+01
  21   21   11     Sb   51  --   8.78260102E+01  7.93874987E+01 -1.26012373E+01  1.22918712E+01
  22   22   11     Sb   51  --   8.78257839E+01  7.93875068E+01 -1.26017444E+01  1.22918712E+01
  23   23   12     Cs   55  --   2.31943961E+02  5.18553145E+01 -7.89480601E-01  8.12009072E+00
  24   24   12     Cs   55  --   2.31943772E+02  5.18553117E+01 -7.89387753E-01  8.12008916E+00
  25   25   13     Cs   55  --   2.31444533E+02  5.43267245E+01 -2.47770486E-01  8.12047642E+00
  26   26   13     Cs   55  --   2.31444499E+02  5.43267270E+01 -2.47682470E-01  8.12047484E+00
  27   27   14     Cs   55  --   2.48994950E+02  8.25876923E+01 -7.51404979E-01  8.13501902E+00
  28   28   15     Cs   55  --   2.23484511E+02  5.34932604E+01 -7.78760579E-01  8.15009859E+00
  29   29   16     Cs   55  --   2.22853549E+02  5.58376868E+01  7.65200185E-01  8.15063660E+00
  30   30   16     Cs   55  --   2.22853671E+02  5.58376900E+01  7.65076089E-01  8.15063702E+00
  31   31   14     Cs   55  --   2.48995182E+02  8.25876900E+01 -7.51434396E-01  8.13501943E+00
  32   32   15     Cs   55  --   2.23484662E+02  5.34932586E+01 -7.78839223E-01  8.15009763E+00
------------------------------------------------------------------------------------------------
  Sum                            4.82594898E+03  1.10090408E+03 -4.80514739E-10  2.60000004E+02
```

The error bar is the root of the sum of the squares of the two changes in each element's mean. It covers the settings and the choice between these two functionals, and not the choice of how to divide space.

| Element | First run (e) | Lighter settings (e) | HSE06 (e) | ± |
| --- | --- | --- | --- | --- |
| Cs | +0.850 | +0.857 | +0.865 | 0.010 |
| Na | +0.868 | +0.869 | +0.867 | 0.002 |
| Sb | +2.680 | +2.683 | +2.708 | 0.025 |
| O | -1.310 | -1.315 | -1.326 | 0.012 |

Hirshfeld's rule divides space otherwise. It shares the density at each point among the atoms in proportion to their free, neutral densities, and usually gives smaller charges. Here it was applied to the smooth valence density of the first run.

```
* Integrated atomic properties
# Integrable properties 1 to 4
# Id   cp   ncp   Name  Z   mult     Volume            Pop             Lap          electrons
  1    1    1      O    8   --   7.22596652E+01  8.43142094E+00 -2.19464016E+00  6.42959458E+00
  2    2    1      O    8   --   7.22596652E+01  8.43142094E+00 -2.19464016E+00  6.42959458E+00
  3    3    2      O    8   --   7.22931090E+01  8.41242518E+00 -2.19337478E+00  6.42947871E+00
  4    4    2      O    8   --   7.22931090E+01  8.41242518E+00 -2.19337478E+00  6.42947871E+00
  5    5    3      O    8   --   7.18025524E+01  8.41193534E+00 -2.22657822E+00  6.40462715E+00
  6    6    4      O    8   --   7.25318499E+01  8.40613918E+00 -2.21944401E+00  6.40148533E+00
  7    7    5      O    8   --   7.16492682E+01  8.39883666E+00 -2.22677718E+00  6.40536611E+00
  8    8    6      O    8   --   7.25956312E+01  8.38723264E+00 -2.21745610E+00  6.40100103E+00
  9    9    3      O    8   --   7.18025524E+01  8.41193534E+00 -2.22657822E+00  6.40462715E+00
  10   10   4      O    8   --   7.25318499E+01  8.40613918E+00 -2.21944401E+00  6.40148533E+00
  11   11   5      O    8   --   7.16492682E+01  8.39883666E+00 -2.22677718E+00  6.40536611E+00
  12   12   6      O    8   --   7.25956312E+01  8.38723264E+00 -2.21745610E+00  6.40100103E+00
  13   13   7      O    8   --   7.22378903E+01  8.42804020E+00 -2.19336227E+00  6.42964374E+00
  14   14   7      O    8   --   7.22378903E+01  8.42804020E+00 -2.19336227E+00  6.42964374E+00
  15   15   8      O    8   --   7.22691894E+01  8.40837358E+00 -2.19217963E+00  6.42954193E+00
  16   16   8      O    8   --   7.22691894E+01  8.40837358E+00 -2.19217963E+00  6.42954193E+00
  17   17   9      Na   11  --   1.19920698E+02  1.08466240E+01  1.37707531E+00  6.78466293E+00
  18   18   9      Na   11  --   1.19920698E+02  1.08466240E+01  1.37707531E+00  6.78466293E+00
  19   19   10     Sb   51  --   1.80338525E+02  4.87256843E+01  4.06600168E+00  1.43988878E+01
  20   20   10     Sb   51  --   1.80338525E+02  4.87256843E+01  4.06600168E+00  1.43988878E+01
  21   21   11     Sb   51  --   1.80273811E+02  4.87036269E+01  4.07017137E+00  1.43993228E+01
  22   22   11     Sb   51  --   1.80273811E+02  4.87036269E+01  4.07017137E+00  1.43993228E+01
  23   23   12     Cs   55  --   2.70010997E+02  5.35104615E+01  1.65280316E+00  8.59279686E+00
  24   24   12     Cs   55  --   2.70010997E+02  5.35104615E+01  1.65280316E+00  8.59279686E+00
  25   25   13     Cs   55  --   2.69782109E+02  5.29734174E+01  1.65627664E+00  8.59426686E+00
  26   26   13     Cs   55  --   2.69782109E+02  5.29734174E+01  1.65627664E+00  8.59426686E+00
  27   27   14     Cs   55  --   2.83609456E+02  6.90249533E+01  1.46133418E+00  8.58876747E+00
  28   28   15     Cs   55  --   2.65949901E+02  5.32514601E+01  1.68926367E+00  8.65469277E+00
  29   29   16     Cs   55  --   2.65449839E+02  5.33101534E+01  1.69088636E+00  8.65586432E+00
  30   30   16     Cs   55  --   2.65449839E+02  5.33101534E+01  1.69088636E+00  8.65586432E+00
  31   31   14     Cs   55  --   2.83609456E+02  6.90249533E+01  1.46133418E+00  8.58876747E+00
  32   32   15     Cs   55  --   2.65949901E+02  5.32514601E+01  1.68926367E+00  8.65469277E+00
------------------------------------------------------------------------------------------------
  Sum                            4.82594898E+03  9.15261569E+02  2.57190225E-09  2.60000001E+02
```

critic2 took 28.1 s, reading the grids included, with 16 threads (AMD EPYC).

| Element | Valence | Mean N | Hirshfeld charge (e) | Bader charge (e) |
| --- | --- | --- | --- | --- |
| Cs | 9 | 8.617 | +0.383 | +0.850 |
| Na | 7 | 6.785 | +0.215 | +0.868 |
| Sb | 15 | 14.399 | +0.601 | +2.680 |
| O | 6 | 6.416 | -0.416 | -1.310 |

The nominal charges are oxidation states that were assumed with the composition, and not calculated, so they need not be this structure's. Against them the mean Bader charges are Cs +0.85 for +1 (85%), Na +0.87 for +1 (87%), Sb +2.68 for +5 (54%) and O -1.31 for -2 (66%).

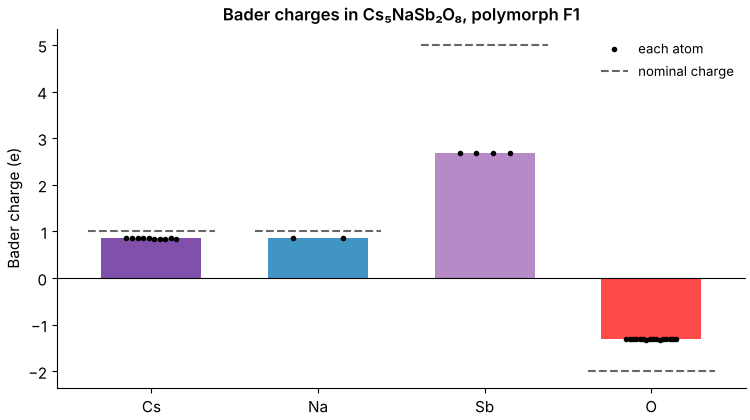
The Bader charge of each atom (dots) and each element's mean (bars), with the assumed nominal charges (dashed).

Neighbours are pairs with no third atom in the sphere that they span, and within 1.2 times either atom's nearest distance, with each distance scaled by the two covalent radii. A contact with under a fifth of the density of the densest one between the same elements is left out, as is one whose line dips twice. Along each pair's straight line the density of all electrons was interpolated, and its least value found. That lies close to the bond critical point of an unbent bond. It is low where closed shells touch, and higher where electrons are shared. Its place divides the distance into two radii.

| Pair | Distance (Å) | In the cell | Least density (e/Å³) | First radius (Å) | Second radius (Å) |
| --- | --- | --- | --- | --- | --- |
| Sb1–O8 | 1.886 | 2 | 1.038 | 0.96 | 0.92 |
| Sb1–O2 | 1.886 | 2 | 1.038 | 0.98 | 0.91 |
| Sb2–O1 | 1.886 | 2 | 1.038 | 0.98 | 0.91 |
| Sb2–O7 | 1.886 | 2 | 1.038 | 0.96 | 0.92 |
| Sb1–O6 | 1.887 | 2 | 1.034 | 0.96 | 0.92 |
| Sb2–O4 | 1.887 | 2 | 1.035 | 0.96 | 0.92 |
| Sb2–O3 | 1.889 | 2 | 1.031 | 0.96 | 0.93 |
| Sb1–O5 | 1.890 | 2 | 1.029 | 0.96 | 0.93 |
| Na–O4 | 2.253 | 2 | 0.164 | 1.04 | 1.22 |
| Na–O6 | 2.253 | 2 | 0.163 | 1.04 | 1.22 |
| Na–O5 | 2.265 | 2 | 0.165 | 1.02 | 1.25 |
| Na–O3 | 2.265 | 2 | 0.164 | 1.02 | 1.25 |
| Cs1–O1 | 2.889 | 2 | 0.136 | 1.59 | 1.30 |
| Cs2–O2 | 2.889 | 2 | 0.137 | 1.59 | 1.30 |
| Cs2–O8 | 2.890 | 2 | 0.136 | 1.59 | 1.30 |
| Cs1–O7 | 2.891 | 2 | 0.136 | 1.59 | 1.30 |
| Cs5–O2 | 3.018 | 2 | 0.120 | 1.66 | 1.36 |
| Cs5–O1 | 3.024 | 2 | 0.119 | 1.63 | 1.39 |
| Cs4–O8 | 3.039 | 2 | 0.115 | 1.67 | 1.37 |
| Cs4–O7 | 3.048 | 2 | 0.114 | 1.68 | 1.37 |
| Cs4–O7 | 3.076 | 2 | 0.109 | 1.66 | 1.41 |
| Cs4–O8 | 3.088 | 2 | 0.107 | 1.67 | 1.42 |
| Cs1–O5 | 3.091 | 2 | 0.096 | 1.70 | 1.39 |
| Cs2–O3 | 3.099 | 2 | 0.095 | 1.70 | 1.39 |
| Cs5–O1 | 3.108 | 2 | 0.103 | 1.68 | 1.43 |
| Cs5–O2 | 3.117 | 2 | 0.101 | 1.68 | 1.43 |
| Cs2–O4 | 3.207 | 2 | 0.080 | 1.76 | 1.44 |
| Cs1–O6 | 3.223 | 2 | 0.078 | 1.77 | 1.45 |
| Cs5–O5 | 3.228 | 2 | 0.082 | 1.74 | 1.48 |
| Cs4–O5 | 3.245 | 2 | 0.079 | 1.75 | 1.49 |
| Cs5–O3 | 3.249 | 2 | 0.079 | 1.75 | 1.49 |
| Cs4–O3 | 3.265 | 2 | 0.077 | 1.76 | 1.50 |
| Cs3–O8 | 3.287 | 2 | 0.075 | 1.77 | 1.51 |
| Cs3–O7 | 3.292 | 2 | 0.074 | 1.78 | 1.51 |
| Cs3–O2 | 3.307 | 2 | 0.072 | 1.79 | 1.52 |
| Cs3–O1 | 3.323 | 2 | 0.070 | 1.79 | 1.53 |
| Cs2–O6 | 3.387 | 2 | 0.064 | 1.83 | 1.56 |
| Cs3–O1 | 3.398 | 2 | 0.063 | 1.83 | 1.56 |
| Cs1–O4 | 3.406 | 2 | 0.062 | 1.84 | 1.57 |
| Cs3–Sb1 | 3.788 | 2 | 0.050 | 1.93 | 1.86 |
| Cs3–Sb2 | 3.792 | 2 | 0.050 | 1.93 | 1.86 |
| Cs2–Cs4 | 3.870 | 2 | 0.041 | 1.94 | 1.94 |
| Cs1–Cs4 | 3.878 | 2 | 0.041 | 1.94 | 1.94 |
| Cs2–Cs5 | 3.891 | 2 | 0.039 | 1.95 | 1.95 |
| Cs1–Cs5 | 3.906 | 2 | 0.038 | 1.95 | 1.95 |
| Cs1–Cs5 | 3.930 | 2 | 0.037 | 1.97 | 1.97 |
| Cs2–Cs5 | 3.939 | 2 | 0.036 | 1.97 | 1.97 |
| Cs1–Cs4 | 3.988 | 2 | 0.033 | 1.99 | 1.99 |
| Cs2–Cs4 | 3.988 | 2 | 0.033 | 1.99 | 1.99 |
| Cs3–Cs5 | 4.224 | 2 | 0.022 | 2.11 | 2.11 |
| Cs1–Cs3 | 4.351 | 2 | 0.018 | 2.18 | 2.18 |
| Cs2–Cs3 | 4.359 | 2 | 0.017 | 2.18 | 2.18 |
| Cs3–Cs4 | 4.366 | 2 | 0.018 | 2.18 | 2.18 |
| Cs2–Cs3 | 4.391 | 2 | 0.017 | 2.20 | 2.20 |
| Cs1–Cs3 | 4.393 | 2 | 0.017 | 2.20 | 2.20 |
| Cs3–Cs4 | 4.404 | 2 | 0.017 | 2.20 | 2.20 |
| Cs1–Na | 3.396 | 2 | 0.027 | 2.04 | 1.36 |
| Cs2–Na | 3.397 | 2 | 0.027 | 2.04 | 1.36 |
| Cs2–Na | 3.437 | 2 | 0.025 | 2.06 | 1.37 |
| Cs1–Na | 3.439 | 2 | 0.025 | 2.06 | 1.38 |

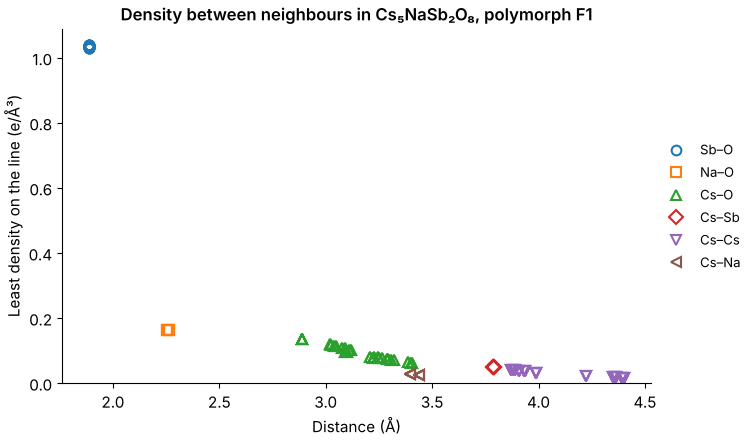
The least electron density on the straight line between each pair of neighbours, against their distance.

This is the density in e/Å³ along the densest contact of each pair of elements, against the share of the way from the first atom to the second.

| Share | Sb–O, 1.89 Å | Na–O, 2.27 Å | Cs–O, 2.89 Å | Cs–Sb, 3.79 Å | Cs–Cs, 3.87 Å | Cs–Na, 3.40 Å |
| --- | --- | --- | --- | --- | --- | --- |
| 0.15 | 41.2 | 12 | 20.4 | 5.92 | 5.38 | 10.1 |
| 0.20 | 26.7 | 5.09 | 5.49 | 1.86 | 1.76 | 2.71 |
| 0.25 | 15.5 | 2.08 | 2.17 | 0.964 | 0.911 | 1.34 |
| 0.30 | 7.58 | 0.868 | 1.24 | 0.495 | 0.458 | 0.765 |
| 0.35 | 3.62 | 0.388 | 0.761 | 0.24 | 0.217 | 0.414 |
| 0.40 | 1.92 | 0.21 | 0.449 | 0.117 | 0.102 | 0.215 |
| 0.45 | 1.25 | 0.165 | 0.264 | 0.0652 | 0.0536 | 0.11 |
| 0.50 | 1.05 | 0.194 | 0.168 | 0.0502 | 0.0413 | 0.0582 |
| 0.55 | 1.09 | 0.284 | 0.137 | 0.057 | 0.0553 | 0.0346 |
| 0.60 | 1.31 | 0.452 | 0.164 | 0.0837 | 0.105 | 0.0271 |
| 0.65 | 1.71 | 0.754 | 0.265 | 0.139 | 0.223 | 0.0343 |
| 0.70 | 2.34 | 1.29 | 0.49 | 0.256 | 0.466 | 0.0774 |
| 0.75 | 3.27 | 2.2 | 0.98 | 0.564 | 0.921 | 0.242 |
| 0.80 | 4.49 | 3.67 | 1.97 | 1.75 | 1.76 | 0.863 |
| 0.85 | 6.08 | 5.71 | 3.8 | 7.43 | 5.37 | 3.27 |

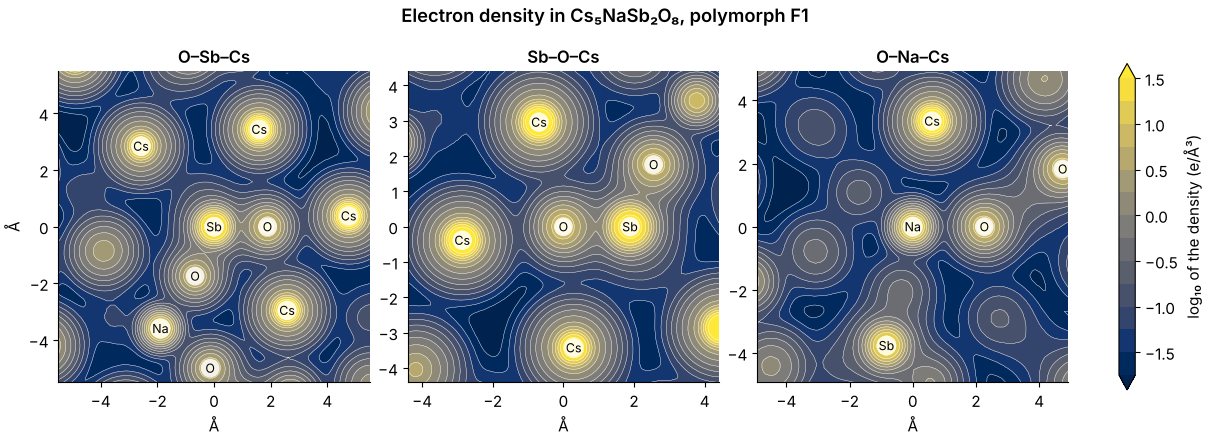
The density of all electrons in planes through O–Sb–Cs, Sb–O–Cs and O–Na–Cs, with contours a quarter of a decade apart. Atoms within 0.35 Å of a plane are labelled.

The electron localisation function, ELF, is near 1 where electrons pair, 0.5 in a uniform gas, and near 0 between closed shells. It was found from the smooth valence orbitals on a grid of 54×54×56 points, so it is only qualitative near a nucleus, and means nothing inside the cores. These are its values along the same lines.

| Share | Sb–O | Na–O | Cs–O | Cs–Sb | Cs–Cs | Cs–Na |
| --- | --- | --- | --- | --- | --- | --- |
| 0.25 | 0.03 | 0.31 | 0.88 | 0.90 | 0.90 | 0.90 |
| 0.30 | 0.10 | 0.30 | 0.90 | 0.85 | 0.86 | 0.89 |
| 0.35 | 0.19 | 0.14 | 0.87 | 0.71 | 0.73 | 0.84 |
| 0.40 | 0.28 | 0.04 | 0.77 | 0.32 | 0.35 | 0.73 |
| 0.45 | 0.35 | 0.02 | 0.47 | 0.06 | 0.05 | 0.48 |
| 0.50 | 0.42 | 0.13 | 0.14 | 0.03 | 0.02 | 0.16 |
| 0.55 | 0.52 | 0.44 | 0.05 | 0.05 | 0.06 | 0.03 |
| 0.60 | 0.65 | 0.71 | 0.12 | 0.11 | 0.39 | 0.01 |
| 0.65 | 0.74 | 0.81 | 0.37 | 0.18 | 0.75 | 0.01 |
| 0.70 | 0.76 | 0.85 | 0.66 | 0.23 | 0.86 | 0.04 |
| 0.75 | 0.72 | 0.86 | 0.79 | 0.32 | 0.91 | 0.22 |

| Pair | Mean ELF where the density is least |
| --- | --- |
| Sb–O | 0.44 |
| Na–O | 0.02 |
| Cs–O | 0.04 |
| Cs–Sb | 0.03 |
| Cs–Cs | 0.01 |
| Cs–Na | 0.01 |

Its maxima above 0.6 that lie over 0.45 Å from every nucleus mark bonding pairs, lone pairs, or the closed outer shell of an anion or a cation. One this close to a heavy atom can lie inside its core. In a void with almost no density the function is unreliable. Those over 0.5 Å beyond the nearest atom's covalent radius aren't listed. This is the highest beside each site.

| Nearest site | ELF | Fractional position | Distance (Å) | Next nearest | Its distance (Å) |
| --- | --- | --- | --- | --- | --- |
| Cs1 | 0.92 | 0.259 0.741 0.946 | 0.85 | O1 | 2.47 |
| Cs2 | 0.92 | 0.759 0.741 0.446 | 0.91 | O8 | 2.42 |
| Cs5 | 0.91 | 0.463 0.426 0.304 | 0.92 | O2 | 2.52 |
| Cs4 | 0.91 | 0.944 0.963 0.321 | 0.88 | O8 | 2.42 |
| Cs3 | 0.91 | 0.963 0.481 0.161 | 0.88 | O1 | 2.67 |
| O1 | 0.87 | 0.241 0.500 0.964 | 0.61 | Sb2 | 2.16 |
| O7 | 0.87 | 0.000 0.259 0.054 | 0.59 | Sb2 | 2.18 |
| O2 | 0.87 | 0.759 0.500 0.464 | 0.62 | Sb1 | 2.16 |
| O8 | 0.87 | 0.981 0.167 0.536 | 0.58 | Sb1 | 2.14 |
| O3 | 0.87 | 0.389 0.185 0.821 | 0.60 | Na | 1.96 |
| O5 | 0.87 | 0.630 0.222 0.304 | 0.60 | Sb1 | 2.16 |
| O4 | 0.87 | 0.648 0.796 0.804 | 0.59 | Sb2 | 2.13 |
| O6 | 0.87 | 0.704 0.148 0.696 | 0.62 | Sb1 | 2.14 |

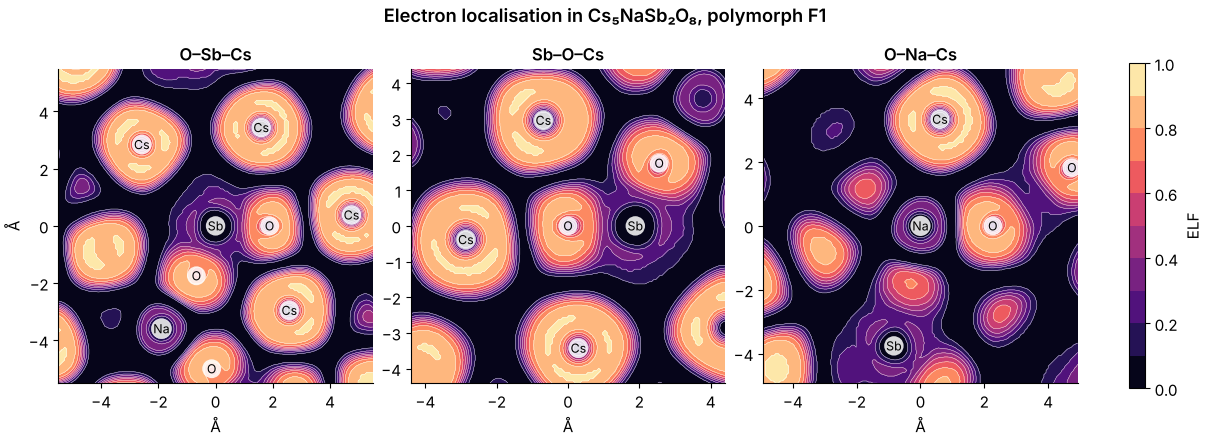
The electron localisation function of the valence electrons in planes through O–Sb–Cs, Sb–O–Cs and O–Na–Cs. Atoms within 0.35 Å of a plane are labelled, and values inside their cores mean nothing. Any specks or ragged edges where the density is low are numerical noise.

VASP averages an electron's electrostatic energy in the smooth density over a small sphere round each nucleus. Between atoms of one element, a lower energy tends to bind the core electrons more tightly. It isn't a core level, which also feels exchange and correlation, and the true shape of the atom's own shells inside its sphere. So calculated core levels can split by more or less. These are VASP's values in eV, with the atoms in order of atomic number.

```
 average (electrostatic) potential at core
       1-120.0037       2-120.0037       3-120.0023       4-120.0023       5-120.1025
       6-120.1113       7-120.0994       8-120.1116       9-120.1025      10-120.1113
      11-120.0994      12-120.1116      13-120.0012      14-120.0012      15-119.9998
      16-119.9998      17 -49.6166      18 -49.6166      19 -89.1935      20 -89.1935
      21 -89.1951      22 -89.1951      23 -74.9923      24 -74.9923      25 -74.9804
      26 -74.9804      27 -75.0616      28 -74.5414      29 -74.5502      30 -74.5502
      31 -75.0616      32 -74.5414
```

| Site | Energy at the core (eV) | Below the element's mean (eV) | Madelung potential of the Bader charges (V) | Of the nominal charges (V) |
| --- | --- | --- | --- | --- |
| Cs1 | -74.992 | +0.17 | -7.52 | -10.08 |
| Cs2 | -74.980 | +0.16 | -7.52 | -10.10 |
| Cs3 | -75.062 | +0.24 | -6.62 | -7.61 |
| Cs4 | -74.541 | -0.28 | -7.18 | -9.07 |
| Cs5 | -74.550 | -0.27 | -7.17 | -9.08 |
| Na | -49.617 | 0.00 | -11.33 | -15.79 |
| Sb1 | -89.194 | 0.00 | -27.81 | -47.83 |
| Sb2 | -89.195 | 0.00 | -27.80 | -47.83 |
| O1 | -120.004 | -0.05 | +14.05 | +23.38 |
| O2 | -120.002 | -0.05 | +14.06 | +23.39 |
| O3 | -120.103 | +0.05 | +14.30 | +23.00 |
| O4 | -120.111 | +0.06 | +14.28 | +22.96 |
| O5 | -120.099 | +0.05 | +14.31 | +23.01 |
| O6 | -120.112 | +0.06 | +14.27 | +22.94 |
| O7 | -120.001 | -0.05 | +14.05 | +23.37 |
| O8 | -120.000 | -0.05 | +14.05 | +23.38 |

The Madelung potentials are Ewald sums over point charges at the other nuclei. A higher one binds electrons more tightly, but it leaves out the atom's own charge and the shapes of its neighbours, so it need not follow small shifts. Their energy, E = ½ Σ qV, is -10.56 eV per atom with the Bader charges and -28.47 with the nominal ones.
